# Thermal expansion and heat capacity: Th4Sc2Pd2O13, polymorph F3

The nominal charges in Th4Sc2Pd2O13 are Th +4, Sc +3, Pd +2 and O -2.

The potential here is PET-OMat (pet-omat-s v1.0.0), an open one that learned PBE and covers these elements. It has no spin–orbit coupling, and no bar covers that. Th is given a mass of 232.04, and the heat and damage of radioactive decay are left out.

A harmonic crystal doesn't expand. A real one does because its frequencies change with strain, so that straining it can lower the phonons' free energy at the cost of some elastic energy. Two routes are taken. The first expands to first order about the static structure, which gives every direction. The second finds the least of the free energy over several volumes, which also gives the bulk modulus against temperature, but it keeps the static shape of the cell at each volume. Neither includes the change of frequency that the phonons' own amplitudes bring.

Polymorph F3's values are those of ordering F3-1 (C2, 21 atoms) alone. It stands for 100% of the weight at 300 K, which is its own and that of any other orderings that weren't calculated and are assigned to it. It is periodic, so disorder among the sites isn't included.

## Polymorph F3

The ordering (C2, 21 atoms) was taken from DFT and relaxed again in PET-OMat, since phonons need a structure at rest in the forces that are used. Its volume went from 13.326 to 13.657 Å³ per atom, a change of 2.5%, and the furthest that an atom moved within the cell was 0.034 Å. The conventional cell is then a = 16.876, b = 3.937 and c = 8.734 Å, with α = 90.0°, β = 98.7° and γ = 90.0°.

The force constants come from moving each of the 21 atoms of the primitive cell by ±0.02 Å along three axes, in a supercell of 357 atoms whose shortest repeat is 18.0 Å. On a mesh of 16×8×6 wave vectors, which avoids Γ, the frequencies reach 19.00 THz and average 9.25 THz. The lowest is 0.27 THz, so none is imaginary.

The mesh's modes are spread as follows, per atom of the crystal. Each mode is divided among the elements by their shares of its kinetic energy.

| Frequency (THz) | All | O | Sc | Pd | Th |
| --- | --- | --- | --- | --- | --- |
| 0.00 to 0.63 | 0.0017 | 0.0002 | 0.0001 | 0.0002 | 0.0011 |
| 0.63 to 1.27 | 0.0113 | 0.0015 | 0.0006 | 0.0016 | 0.0076 |
| 1.27 to 1.90 | 0.0392 | 0.0048 | 0.0020 | 0.0053 | 0.0271 |
| 1.90 to 2.53 | 0.1292 | 0.0097 | 0.0041 | 0.0127 | 0.1027 |
| 2.53 to 3.17 | 0.1745 | 0.0126 | 0.0047 | 0.0288 | 0.1284 |
| 3.17 to 3.80 | 0.1850 | 0.0162 | 0.0067 | 0.0706 | 0.0914 |
| 3.80 to 4.43 | 0.1270 | 0.0151 | 0.0088 | 0.0365 | 0.0666 |
| 4.43 to 5.07 | 0.1579 | 0.0190 | 0.0162 | 0.0428 | 0.0800 |
| 5.07 to 5.70 | 0.0526 | 0.0094 | 0.0115 | 0.0168 | 0.0149 |
| 5.70 to 6.33 | 0.0775 | 0.0250 | 0.0349 | 0.0080 | 0.0095 |
| 6.33 to 6.97 | 0.1234 | 0.0624 | 0.0416 | 0.0047 | 0.0146 |
| 6.97 to 7.60 | 0.0973 | 0.0669 | 0.0226 | 0.0034 | 0.0045 |
| 7.60 to 8.23 | 0.1305 | 0.0836 | 0.0368 | 0.0041 | 0.0059 |
| 8.23 to 8.87 | 0.1411 | 0.1032 | 0.0301 | 0.0033 | 0.0045 |
| 8.87 to 9.50 | 0.1367 | 0.1089 | 0.0216 | 0.0033 | 0.0029 |
| 9.50 to 10.13 | 0.1156 | 0.1003 | 0.0102 | 0.0036 | 0.0015 |
| 10.13 to 10.77 | 0.1341 | 0.1195 | 0.0092 | 0.0039 | 0.0014 |
| 10.77 to 11.40 | 0.1257 | 0.1158 | 0.0057 | 0.0033 | 0.0010 |
| 11.40 to 12.03 | 0.1156 | 0.1100 | 0.0025 | 0.0024 | 0.0006 |
| 12.03 to 12.67 | 0.1125 | 0.1071 | 0.0022 | 0.0026 | 0.0006 |
| 12.67 to 13.30 | 0.1096 | 0.1058 | 0.0015 | 0.0017 | 0.0006 |
| 13.30 to 13.93 | 0.1331 | 0.1255 | 0.0015 | 0.0055 | 0.0005 |
| 13.93 to 14.57 | 0.1069 | 0.1014 | 0.0013 | 0.0037 | 0.0006 |
| 14.57 to 15.20 | 0.0379 | 0.0361 | 0.0005 | 0.0011 | 0.0002 |
| 15.20 to 15.83 | 0.0642 | 0.0587 | 0.0012 | 0.0041 | 0.0002 |
| 15.83 to 16.47 | 0.0603 | 0.0568 | 0.0014 | 0.0017 | 0.0004 |
| 16.47 to 17.10 | 0.1197 | 0.1136 | 0.0021 | 0.0028 | 0.0011 |
| 17.10 to 17.73 | 0.0680 | 0.0634 | 0.0010 | 0.0030 | 0.0005 |
| 17.73 to 18.36 | 0.0544 | 0.0516 | 0.0010 | 0.0017 | 0.0002 |
| 18.36 to 19.00 | 0.0577 | 0.0529 | 0.0018 | 0.0025 | 0.0004 |

### Heat capacity and entropy

With x = hν/kT, a mode adds k·x²eˣ/(eˣ − 1)² to the heat capacity, k[x/(eˣ − 1) − ln(1 − e⁻ˣ)] to the entropy, and hν/2 + kT ln(1 − e⁻ˣ) to the free energy. These are averaged over the mesh, and given per atom. The mean square frequency is 108.46 THz², which corresponds to a Debye temperature of (h/k)·√(5⟨ν²⟩/3) = 645 K.

| T (K) | Free energy (meV) | Energy (meV) | Entropy (k) | Cv (k) | Cv (J/(g K)) |
| --- | --- | --- | --- | --- | --- |
| 0 | 57.37 | 57.37 | 0.0000 | 0.0000 | 0.0000 |
| 30 | 57.34 | 57.48 | 0.0556 | 0.1576 | 0.0191 |
| 40 | 57.26 | 57.67 | 0.1186 | 0.2884 | 0.0350 |
| 50 | 57.13 | 57.98 | 0.1974 | 0.4232 | 0.0514 |
| 75 | 56.46 | 59.25 | 0.4316 | 0.7521 | 0.0913 |
| 100 | 55.25 | 61.21 | 0.6914 | 1.0658 | 0.1293 |
| 125 | 53.47 | 63.82 | 0.9608 | 1.3538 | 0.1643 |
| 150 | 51.11 | 67.02 | 1.2305 | 1.6060 | 0.1949 |
| 200 | 44.68 | 74.83 | 1.7495 | 1.9969 | 0.2423 |
| 250 | 36.10 | 84.04 | 2.2256 | 2.2629 | 0.2746 |
| 300 | 25.57 | 94.21 | 2.6552 | 2.4434 | 0.2965 |
| 350 | 13.28 | 105.02 | 3.0418 | 2.5684 | 0.3117 |
| 400 | −0.59 | 116.29 | 3.3909 | 2.6572 | 0.3224 |
| 450 | −15.90 | 127.88 | 3.7078 | 2.7220 | 0.3303 |
| 500 | −32.50 | 139.72 | 3.9972 | 2.7705 | 0.3362 |
| 600 | −69.21 | 163.90 | 4.5087 | 2.8366 | 0.3442 |
| 700 | −110.01 | 188.54 | 4.9493 | 2.8781 | 0.3492 |
| 800 | −154.36 | 213.47 | 5.3355 | 2.9057 | 0.3526 |
| 900 | −201.84 | 238.59 | 5.6789 | 2.9249 | 0.3549 |
| 1000 | −252.13 | 263.86 | 5.9879 | 2.9389 | 0.3566 |

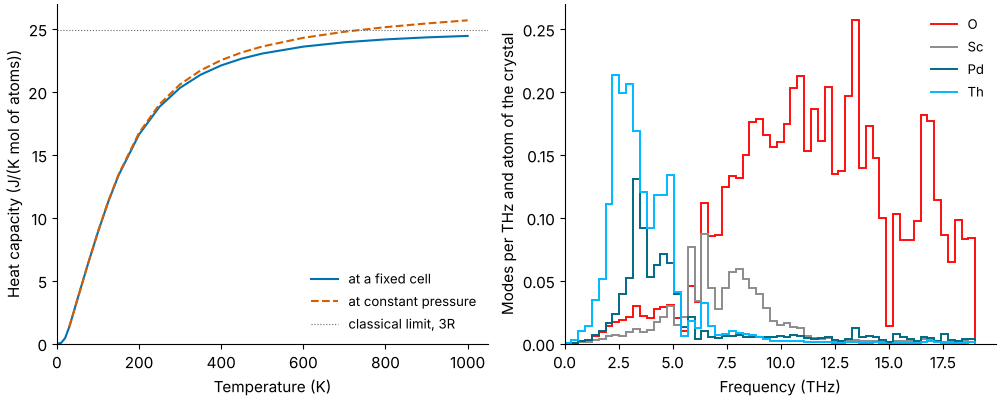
The lattice's heat capacity in F3 (left), and the density of the phonons from which it comes, divided among the elements by their shares of each mode's kinetic energy (right).

### Stiffness

The cell was strained by ±0.6% in each of the six Voigt directions, with shears as engineering strains, and its atoms were relaxed each time. x, y and z are the Cartesian axes in which the conventional cell's unit vectors are a = (1.000, 0.000, 0.000), b = (0.000, 1.000, 0.000), c = (−0.151, 0.000, 0.989). Stresses are in GPa, and positive in tension.

| Strain | xx | yy | zz | yz | xz | xy | Energy (meV/atom) | Largest shift (Å) |
| --- | --- | --- | --- | --- | --- | --- | --- | --- |
| +xx | 1.891 | 0.566 | 0.606 | −0.001 | −0.116 | 0.000 | 0.486 | 0.008 |
| −xx | −1.936 | −0.598 | −0.639 | 0.001 | 0.116 | 0.000 | 0.493 | 0.009 |
| +yy | 0.569 | 1.316 | 0.642 | 0.001 | 0.088 | 0.000 | 0.339 | 0.010 |
| −yy | −0.594 | −1.380 | −0.655 | 0.000 | −0.091 | 0.000 | 0.350 | 0.010 |
| +zz | 0.608 | 0.638 | 1.224 | −0.001 | −0.004 | 0.001 | 0.315 | 0.012 |
| −zz | −0.637 | −0.659 | −1.267 | 0.001 | −0.007 | 0.000 | 0.323 | 0.013 |
| +yz | −0.002 | −0.002 | −0.006 | 0.497 | 0.000 | 0.083 | 0.128 | 0.009 |
| −yz | −0.001 | −0.003 | −0.005 | −0.497 | 0.000 | −0.083 | 0.128 | 0.009 |
| +xz | −0.120 | 0.087 | −0.004 | 0.000 | 0.344 | 0.000 | 0.089 | 0.006 |
| −xz | 0.110 | −0.092 | −0.009 | 0.000 | −0.340 | 0.000 | 0.087 | 0.006 |
| +xy | −0.006 | −0.002 | 0.000 | 0.083 | 0.000 | 0.344 | 0.089 | 0.005 |
| −xy | −0.005 | −0.002 | −0.001 | −0.083 | 0.000 | −0.344 | 0.089 | 0.005 |

Each column of the stiffness is the difference between two such stresses over 0.012. So C₁₁ = (1.891 − (−1.936))/0.012 = 318.9 GPa. Making the matrix symmetric and giving it the relaxed structure's symmetry changes no entry by more than 0.1 GPa.

| C (GPa) | xx | yy | zz | yz | xz | xy |
| --- | --- | --- | --- | --- | --- | --- |
| xx | 318.9 | 96.9 | 103.8 | −0.1 | −19.3 | 0.0 |
| yy | 96.9 | 224.7 | 108.1 | 0.1 | 14.9 | 0.0 |
| zz | 103.8 | 108.1 | 207.6 | −0.2 | 0.4 | 0.1 |
| yz | −0.1 | 0.1 | −0.2 | 82.8 | 0.0 | 13.8 |
| xz | −19.3 | 14.9 | 0.4 | 0.0 | 57.0 | −0.1 |
| xy | 0.0 | 0.0 | 0.1 | 13.8 | −0.1 | 57.4 |

Its least eigenvalue is 51.3 GPa, so it resists every strain. Its inverse is the compliance S, and one over the sum of S's upper left nine entries is the static bulk modulus under even pressure, 148.3 GPa.

### Grüneisen parameters

The force constants were calculated again in each of the twelve strained cells. A mode with eigenvector e and angular frequency ω then has γᵢ = −⟨e|∂D/∂εᵢ|e⟩/(2ω²) = −∂ln ω/∂εᵢ, where D is the dynamical matrix, and its volume parameter is the mean of γ along x, y and z. The optical modes at Γ are these. Modes within 0.005 THz share their mean. No separate long-range electric term is added to the phonons, so the splitting of longitudinal from transverse optical modes is missing at Γ and rough near it.

| Mode | THz | Mostly | γ xx | γ yy | γ zz | γ volume |
| --- | --- | --- | --- | --- | --- | --- |
| 4 | 2.30 | Th 83% | 3.46 | 2.76 | 7.47 | 4.56 |
| 5 | 2.57 | Th 90% | 2.00 | 1.51 | 0.78 | 1.43 |
| 6 | 2.65 | Th 85% | 1.59 | 1.17 | 1.68 | 1.48 |
| 7 | 2.66 | Th 78% | 1.73 | 1.00 | 0.24 | 0.99 |
| 8 | 2.79 | Th 92% | 2.36 | 2.00 | 1.72 | 2.03 |
| 9 | 2.87 | Th 78% | 3.51 | 2.32 | 5.23 | 3.69 |
| 10 | 3.16 | Th 41% | 2.31 | 0.98 | 2.90 | 2.07 |
| 11 | 3.25 | Pd 58% | 1.38 | 1.56 | 0.67 | 1.20 |
| 12 | 3.37 | Pd 62% | 1.34 | 1.03 | 0.72 | 1.03 |
| 13 | 3.67 | Th 76% | 1.50 | 0.48 | 3.58 | 1.85 |
| 14 | 4.35 | Pd 43% | 1.15 | 0.47 | 2.62 | 1.41 |
| 15 | 4.37 | Th 36% | 1.35 | 1.21 | 1.54 | 1.37 |
| 16 | 4.66 | Sc 54% | 1.47 | 0.76 | 0.58 | 0.94 |
| 17 | 4.78 | Th 71% | 1.51 | 1.25 | 2.03 | 1.60 |
| 18 | 4.94 | Th 40% | 1.53 | 1.33 | 1.28 | 1.38 |
| 19 | 5.77 | Sc 70% | 1.50 | 1.19 | 1.73 | 1.47 |
| 20 | 5.84 | Pd 59% | 1.05 | 1.42 | 1.30 | 1.26 |
| 21 | 6.28 | Sc 46% | 1.20 | 0.22 | 3.14 | 1.52 |
| 22 | 6.78 | O 43% | 1.80 | 0.67 | 0.33 | 0.93 |
| 23 | 7.43 | O 73% | 2.00 | 2.72 | 1.78 | 2.17 |
| 24 | 7.54 | O 73% | 3.35 | 3.40 | 1.56 | 2.77 |
| 25 | 7.88 | Sc 58% | 2.01 | 0.88 | 2.80 | 1.90 |
| 26 | 7.92 | O 88% | 2.65 | 2.18 | 3.13 | 2.66 |
| 27 | 8.23 | O 78% | 1.02 | 0.86 | 2.97 | 1.61 |
| 28 | 8.33 | O 80% | 2.39 | 2.91 | 2.67 | 2.66 |
| 29 | 8.50 | O 91% | 2.04 | 2.81 | 1.37 | 2.07 |
| 30 | 8.55 | O 87% | 2.28 | 2.25 | 2.74 | 2.42 |
| 31 | 8.70 | Sc 47% | 1.82 | 1.26 | 1.57 | 1.55 |
| 32 | 8.99 | O 89% | 1.57 | 2.20 | 1.29 | 1.69 |
| 33 | 9.03 | O 86% | 1.86 | 2.08 | 1.02 | 1.65 |
| 34 | 9.52 | O 85% | 1.89 | 2.80 | 1.49 | 2.06 |
| 35 | 9.83 | O 79% | 2.73 | 1.12 | 1.92 | 1.92 |
| 36 | 9.88 | O 85% | 1.78 | 2.14 | 1.39 | 1.77 |
| 37 | 10.18 | O 94% | 1.24 | 1.55 | 1.34 | 1.38 |
| 38 | 10.60 | O 91% | 2.53 | 1.43 | 2.00 | 1.99 |
| 39 | 10.74 | O 85% | 1.60 | 0.82 | 1.23 | 1.22 |
| 40 | 10.87 | O 94% | 1.33 | 2.07 | 1.58 | 1.66 |
| 41 | 11.28 | O 99% | 0.99 | 1.85 | 1.65 | 1.50 |
| 42 | 11.53 | O 95% | 0.96 | 1.41 | 1.07 | 1.15 |
| 43 | 11.62 | O 97% | 1.24 | 1.83 | 1.07 | 1.38 |
| 44 | 11.97 | O 94% | 1.23 | 0.67 | 1.78 | 1.22 |
| 45 | 12.01 | O 98% | 1.08 | 1.32 | 1.16 | 1.19 |
| 46 | 12.40 | O 95% | 1.21 | 1.05 | 1.43 | 1.23 |
| 47 | 12.64 | O 96% | 1.12 | 1.24 | 1.43 | 1.26 |
| 48 | 12.88 | O 95% | 1.15 | 1.40 | 1.21 | 1.25 |
| 49 | 13.16 | O 96% | 1.34 | 1.17 | 2.09 | 1.53 |
| 50 | 13.35 | O 97% | 1.10 | 1.46 | 1.26 | 1.28 |
| 51 | 13.53 | O 91% | 1.60 | 1.13 | 1.29 | 1.34 |
| 52 | 13.77 | O 97% | 1.51 | 1.44 | 1.09 | 1.35 |
| 53 | 14.09 | O 99% | 1.23 | 1.13 | 1.08 | 1.15 |
| 54 | 14.17 | O 97% | 2.10 | 0.52 | 0.75 | 1.12 |
| 55 | 15.22 | O 91% | 1.80 | 0.64 | 0.90 | 1.12 |
| 56 | 15.61 | O 93% | 1.68 | 0.69 | 0.96 | 1.11 |
| 57 | 16.40 | O 88% | 1.34 | 0.67 | 1.08 | 1.03 |
| 58 | 16.61 | O 95% | 1.77 | 1.04 | 1.04 | 1.28 |
| 59 | 16.84 | O 97% | 1.72 | 0.70 | 0.81 | 1.08 |
| 60 | 16.98 | O 96% | 1.84 | 1.04 | 0.97 | 1.28 |
| 61 | 17.62 | O 89% | 1.70 | 0.73 | 0.61 | 1.01 |
| 62 | 17.97 | O 95% | 1.51 | 0.92 | 0.89 | 1.11 |
| 63 | 18.34 | O 92% | 1.41 | 0.92 | 0.96 | 1.10 |

Over the whole mesh, with the branches numbered by frequency at each wave vector:

| Branch | Range (THz) | Mean γ | Its standard deviation | Heat capacity at 300 K (k) | Mostly |
| --- | --- | --- | --- | --- | --- |
| 1 | 0.27 to 2.35 | 2.26 | 1.12 | 0.993 | Th 72% |
| 2 | 0.41 to 2.51 | 2.46 | 1.51 | 0.991 | Th 77% |
| 3 | 0.68 to 2.72 | 2.46 | 1.16 | 0.989 | Th 76% |
| 4 | 1.78 to 2.88 | 1.87 | 0.98 | 0.987 | Th 72% |
| 5 | 2.14 to 3.06 | 1.75 | 0.63 | 0.985 | Th 81% |
| 6 | 2.36 to 3.19 | 1.73 | 0.48 | 0.983 | Th 78% |
| 7 | 2.50 to 3.32 | 1.64 | 0.38 | 0.981 | Th 71% |
| 8 | 2.70 to 3.50 | 1.60 | 0.38 | 0.979 | Th 60% |
| 9 | 2.91 to 3.57 | 1.57 | 0.35 | 0.977 | Th 51% |
| 10 | 3.08 to 3.77 | 1.52 | 0.32 | 0.975 | Pd 45% |
| 11 | 3.22 to 4.08 | 1.55 | 0.25 | 0.972 | Th 54% |
| 12 | 3.35 to 4.32 | 1.66 | 0.24 | 0.969 | Th 53% |
| 13 | 3.60 to 4.48 | 1.58 | 0.28 | 0.965 | Th 49% |
| 14 | 3.91 to 4.72 | 1.67 | 0.26 | 0.961 | Th 57% |
| 15 | 4.14 to 4.87 | 1.64 | 0.21 | 0.958 | Th 59% |
| 16 | 4.52 to 4.99 | 1.63 | 0.28 | 0.954 | Th 45% |
| 17 | 4.65 to 5.14 | 1.74 | 0.24 | 0.951 | Th 53% |
| 18 | 4.76 to 5.38 | 1.55 | 0.15 | 0.946 | Th 36% |
| 19 | 5.14 to 6.10 | 2.09 | 0.66 | 0.933 | Sc 38% |
| 20 | 5.63 to 6.28 | 1.98 | 0.52 | 0.928 | Sc 51% |
| 21 | 6.26 to 6.63 | 1.88 | 0.37 | 0.916 | O 47% |
| 22 | 6.45 to 6.77 | 1.59 | 0.38 | 0.911 | O 44% |
| 23 | 6.71 to 7.43 | 2.28 | 0.24 | 0.902 | O 66% |
| 24 | 6.91 to 7.63 | 2.49 | 0.23 | 0.895 | O 68% |
| 25 | 7.19 to 7.92 | 2.22 | 0.34 | 0.887 | O 69% |
| 26 | 7.54 to 8.07 | 1.96 | 0.16 | 0.881 | O 67% |
| 27 | 7.74 to 8.26 | 1.91 | 0.17 | 0.874 | O 61% |
| 28 | 7.95 to 8.48 | 2.00 | 0.22 | 0.867 | O 70% |
| 29 | 8.28 to 8.72 | 1.96 | 0.19 | 0.860 | O 70% |
| 30 | 8.52 to 9.10 | 1.98 | 0.17 | 0.853 | O 75% |
| 31 | 8.65 to 9.22 | 1.90 | 0.14 | 0.847 | O 78% |
| 32 | 8.89 to 9.52 | 1.79 | 0.15 | 0.840 | O 78% |
| 33 | 9.06 to 9.75 | 1.69 | 0.14 | 0.833 | O 81% |
| 34 | 9.29 to 9.94 | 1.70 | 0.11 | 0.826 | O 84% |
| 35 | 9.57 to 10.13 | 1.72 | 0.11 | 0.817 | O 87% |
| 36 | 9.84 to 10.37 | 1.76 | 0.18 | 0.809 | O 89% |
| 37 | 10.13 to 10.52 | 1.65 | 0.13 | 0.800 | O 87% |
| 38 | 10.38 to 10.75 | 1.44 | 0.17 | 0.793 | O 90% |
| 39 | 10.53 to 11.09 | 1.47 | 0.12 | 0.785 | O 91% |
| 40 | 10.71 to 11.35 | 1.40 | 0.08 | 0.778 | O 92% |
| 41 | 10.91 to 11.42 | 1.36 | 0.10 | 0.772 | O 92% |
| 42 | 11.18 to 11.73 | 1.30 | 0.09 | 0.760 | O 94% |
| 43 | 11.58 to 11.99 | 1.28 | 0.09 | 0.751 | O 95% |
| 44 | 11.66 to 12.34 | 1.22 | 0.08 | 0.742 | O 95% |
| 45 | 11.96 to 12.58 | 1.24 | 0.05 | 0.734 | O 95% |
| 46 | 12.07 to 12.84 | 1.23 | 0.05 | 0.726 | O 96% |
| 47 | 12.55 to 13.12 | 1.23 | 0.07 | 0.710 | O 97% |
| 48 | 12.77 to 13.29 | 1.17 | 0.09 | 0.702 | O 96% |
| 49 | 13.11 to 13.49 | 1.23 | 0.06 | 0.693 | O 96% |
| 50 | 13.34 to 13.63 | 1.23 | 0.07 | 0.686 | O 93% |
| 51 | 13.47 to 14.06 | 1.35 | 0.14 | 0.677 | O 95% |
| 52 | 13.77 to 14.26 | 1.38 | 0.10 | 0.669 | O 95% |
| 53 | 13.98 to 14.59 | 1.33 | 0.09 | 0.657 | O 95% |
| 54 | 14.14 to 14.91 | 1.28 | 0.09 | 0.647 | O 96% |
| 55 | 15.06 to 15.55 | 1.21 | 0.07 | 0.617 | O 91% |
| 56 | 15.54 to 16.05 | 1.11 | 0.05 | 0.601 | O 93% |
| 57 | 16.07 to 16.69 | 1.28 | 0.12 | 0.580 | O 95% |
| 58 | 16.35 to 16.95 | 1.25 | 0.10 | 0.572 | O 94% |
| 59 | 16.71 to 17.23 | 1.08 | 0.11 | 0.562 | O 95% |
| 60 | 16.84 to 17.42 | 1.03 | 0.10 | 0.554 | O 96% |
| 61 | 17.41 to 18.06 | 1.00 | 0.03 | 0.535 | O 92% |
| 62 | 17.83 to 18.72 | 1.02 | 0.04 | 0.514 | O 94% |
| 63 | 18.35 to 19.00 | 1.01 | 0.03 | 0.498 | O 92% |

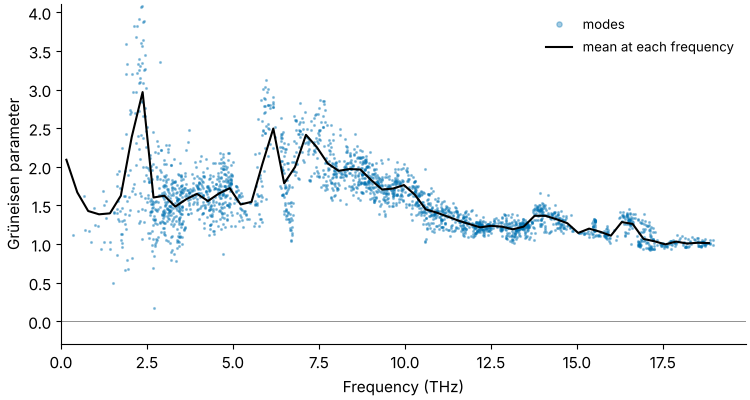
The volume Grüneisen parameters of 2,500 modes of F3 picked at random from the mesh, of which 19 lie outside the plot. A positive one softens as the crystal swells. Modes with a negative one hold 0.0% of the heat capacity at 300 K.

### Expansion to first order

Warming at a fixed cell builds up a thermal pressure, positive in compression, whose slope with temperature is Σ c·γᵢ/V over the modes, where c is a mode's heat capacity. Letting the cell yield turns that into α = S·Σ c·γ/V. At 300 K, Cv = 2.4434 k per atom and V = 13.657 Å³ per atom, so Cv/V = 2.4701 MPa/K.

| Direction | γ, weighted by heat capacity | Thermal pressure's slope (MPa/K) | α (10⁻⁶/K) |
| --- | --- | --- | --- |
| xx | 1.708 | 4.220 | 6.62 |
| yy | 1.602 | 3.957 | 9.54 |
| zz | 1.627 | 4.019 | 11.09 |
| yz | −0.005 | −0.012 | −0.16 |
| xz | −0.033 | −0.082 | −1.76 |
| xy | 0.004 | 0.010 | 0.20 |

The first three add up to a volume coefficient of 27.2×10⁻⁶/K, and the shears are engineering strains. The tensor's principal values are 6.4, 9.5, 11.3×10⁻⁶/K. Zero-point motion alone swells the static cell by 0.65% in volume. The heat capacity at constant pressure adds T·V·α·C·α, which is 0.0328 k per atom at 300 K.

| T (K) | γ = αBV/Cv | α along a (10⁻⁶/K) | along b | along c | α volume | Volume over the static one (%) | Cp (J/(K mol of atoms)) |
| --- | --- | --- | --- | --- | --- | --- | --- |
| 30 | 1.946 | 0.40 | 0.33 | 1.18 | 2.09 | 0.648 | 1.311 |
| 40 | 1.902 | 0.73 | 0.76 | 2.03 | 3.74 | 0.651 | 2.399 |
| 50 | 1.873 | 1.05 | 1.33 | 2.79 | 5.40 | 0.656 | 3.521 |
| 75 | 1.837 | 1.86 | 2.97 | 4.41 | 9.42 | 0.674 | 6.261 |
| 100 | 1.805 | 2.68 | 4.49 | 5.83 | 13.11 | 0.702 | 8.883 |
| 125 | 1.769 | 3.46 | 5.74 | 7.08 | 16.32 | 0.739 | 11.297 |
| 150 | 1.737 | 4.16 | 6.73 | 8.12 | 19.01 | 0.784 | 13.420 |
| 200 | 1.687 | 5.29 | 8.11 | 9.64 | 22.97 | 0.889 | 16.732 |
| 250 | 1.656 | 6.07 | 8.98 | 10.62 | 25.54 | 1.011 | 19.014 |
| 300 | 1.636 | 6.62 | 9.54 | 11.25 | 27.25 | 1.143 | 20.588 |
| 350 | 1.623 | 7.00 | 9.91 | 11.68 | 28.41 | 1.283 | 21.700 |
| 400 | 1.614 | 7.27 | 10.17 | 11.98 | 29.23 | 1.427 | 22.511 |
| 450 | 1.607 | 7.47 | 10.36 | 12.20 | 29.82 | 1.574 | 23.122 |
| 500 | 1.603 | 7.62 | 10.50 | 12.36 | 30.26 | 1.725 | 23.596 |
| 600 | 1.596 | 7.83 | 10.69 | 12.57 | 30.86 | 2.031 | 24.285 |
| 700 | 1.592 | 7.96 | 10.81 | 12.71 | 31.23 | 2.341 | 24.766 |
| 800 | 1.590 | 8.04 | 10.88 | 12.80 | 31.48 | 2.655 | 25.131 |
| 900 | 1.588 | 8.10 | 10.94 | 12.86 | 31.65 | 2.971 | 25.425 |
| 1000 | 1.587 | 8.15 | 10.98 | 12.90 | 31.78 | 3.288 | 25.673 |

Under 30 K the mesh is too coarse for the few modes that count.

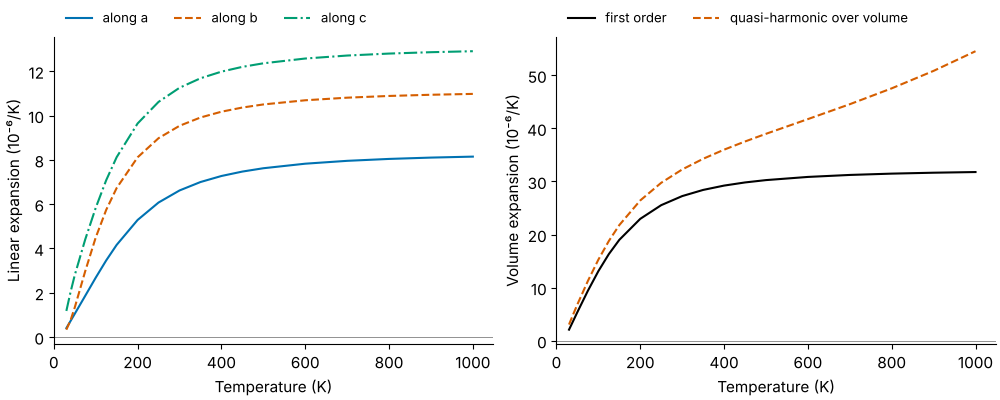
The coefficients of thermal expansion of F3, along the conventional cell's axes to first order (left) and of its volume (right). The quasi-harmonic curve ends where its least free energy leaves the volumes in the fit, or at 1,000 K.

### The quasi-harmonic approximation over volume

At each of these volumes the cell's shape and the atoms were relaxed in the static potential, and the phonons were calculated again. Energies are in meV per atom, the static one being measured from the static minimum.

| Change (%) | Volume (Å³/atom) | Static energy | Static pressure (GPa) | Lowest mode (THz) | Mean (THz) | Phonons' free energy at 0 K | 300 K | 600 K | 900 K | In the fit |
| --- | --- | --- | --- | --- | --- | --- | --- | --- | --- | --- |
| −3.5 | 13.179 | 8.24 | 5.697 | 0.28 | 9.716 | 60.27 | 30.49 | −60.54 | −189.19 | yes |
| −2.0 | 13.384 | 2.62 | 3.127 | 0.27 | 9.516 | 59.03 | 28.43 | −64.15 | −194.44 | yes |
| −1.0 | 13.520 | 0.64 | 1.523 | 0.27 | 9.381 | 58.20 | 27.01 | −66.66 | −198.11 | yes |
| 0.0 | 13.657 | 0.00 | 0.000 | 0.27 | 9.248 | 57.37 | 25.57 | −69.21 | −201.84 | yes |
| 1.0 | 13.794 | 0.62 | −1.444 | 0.26 | 9.119 | 56.57 | 24.12 | −71.78 | −205.60 | yes |
| 2.0 | 13.930 | 2.44 | −2.810 | 0.26 | 8.991 | 55.78 | 22.65 | −74.41 | −209.46 | yes |
| 3.5 | 14.135 | 7.27 | −4.714 | 0.25 | 8.798 | 54.58 | 20.30 | −78.68 | −215.73 | yes |
| 5.0 | 14.340 | 14.41 | −6.411 | 0.16 | 8.612 | 53.42 | 17.77 | −83.32 | −222.57 | yes |
| 7.0 | 14.613 | 24.33 | −6.138 | 0.15 | 8.639 | 53.59 | 18.37 | −82.16 | −220.85 | no |
| 9.5 | 14.954 | 39.45 | −8.043 | 0.13 | 8.420 | 52.24 | 15.65 | −87.13 | −228.16 | no |

Modes that are imaginary or under 0.1 THz are left out of the sums, and take their entropy with them. So the fit uses the longest run of volumes round the static one in which a real lowest mode keeps a third of its frequency, the share that is left out changes by under 0.05%, the cell relaxed, and the results lie on smooth curves.

The static energy is fitted by a third-order Birch–Murnaghan curve, which gives the calculated pressures within 0.05 GPa, and the phonons' free energy by a parabola, which misses it at 300 K by at most 0.049 meV per atom. Their sum F is least at the equilibrium volume. There B = V·∂²F/∂V², α = (∂s/∂V)/B with s the entropy, and Cp = Cv + T·V·B·α².

| T (K) | Volume (Å³/atom) | B (GPa) | α volume (10⁻⁶/K) | The same to first order | Cp (J/(K mol of atoms)) |
| --- | --- | --- | --- | --- | --- |
| 0 | 13.7456 | 144.6 | 0.0 | 0.0 | 0.000 |
| 50 | 13.7473 | 144.1 | 6.9 | 5.4 | 3.589 |
| 75 | 13.7505 | 143.5 | 11.3 | 9.4 | 6.362 |
| 100 | 13.7551 | 142.7 | 15.3 | 13.1 | 9.010 |
| 125 | 13.7609 | 141.9 | 18.8 | 16.3 | 11.443 |
| 150 | 13.7679 | 141.0 | 21.8 | 19.0 | 13.578 |
| 200 | 13.7847 | 139.1 | 26.4 | 23.0 | 16.906 |
| 250 | 13.8042 | 137.1 | 29.8 | 25.5 | 19.200 |
| 300 | 13.8257 | 135.0 | 32.3 | 27.2 | 20.789 |
| 350 | 13.8486 | 132.9 | 34.3 | 28.4 | 21.922 |
| 400 | 13.8730 | 130.7 | 36.0 | 29.2 | 22.762 |
| 450 | 13.8985 | 128.6 | 37.5 | 29.8 | 23.409 |
| 500 | 13.9252 | 126.3 | 39.0 | 30.3 | 23.928 |
| 600 | 13.9815 | 121.8 | 41.8 | 30.9 | 24.734 |
| 700 | 14.0419 | 117.1 | 44.6 | 31.2 | 25.374 |
| 800 | 14.1066 | 112.3 | 47.5 | 31.5 | 25.947 |
| 900 | 14.1762 | 107.4 | 50.8 | 31.7 | 26.508 |
| 1000 | 14.2511 | 102.2 | 54.5 | 31.8 | 27.098 |

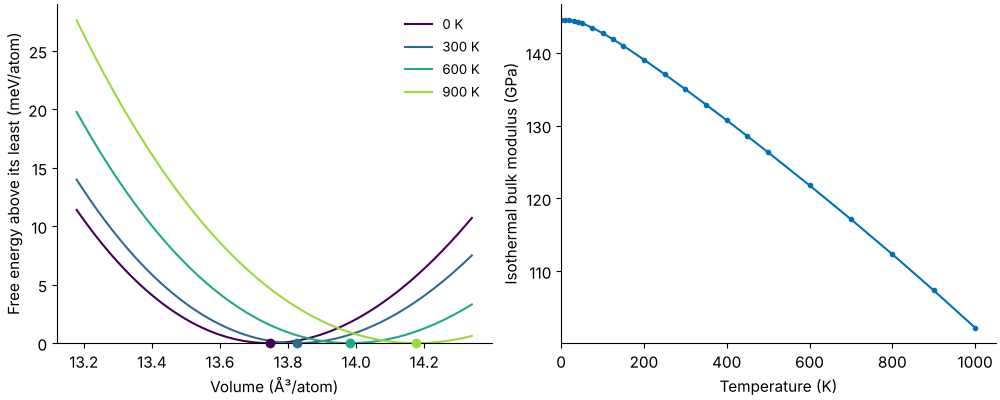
The fitted quasi-harmonic free energy of F3 against volume, each curve measured from its own lowest value, with a dot on each minimum that lies inside the range (left). The bulk modulus is the curvature at the minimum (right).

### Error bars

The first-order calculation was repeated with a supercell of 210 atoms, a mesh of 12×6×6 and strains of ±1.0%. Its lowest mode is 0.20i THz. At 300 K the two runs give the following.

| Run | α along a (10⁻⁶/K) | along b | along c | α volume | γ = αBV/Cv | Static B (GPa) | Cp (J/(K mol of atoms)) | Entropy (J/(K mol of atoms)) |
| --- | --- | --- | --- | --- | --- | --- | --- | --- |
| Main | 6.62 | 9.54 | 11.25 | 27.25 | 1.64 | 148.34 | 20.59 | 22.08 |
| Repeated | 6.76 | 9.17 | 11.09 | 27.02 | 1.62 | 148.37 | 20.58 | 22.11 |

The fit over volume was repeated without an outer volume.

| Fit | B (GPa) | α volume (10⁻⁶/K) |
| --- | --- | --- |
| All volumes | 134.99 | 32.26 |
| Without the smallest | 134.34 | 32.23 |
| Without the largest | 136.82 | 31.24 |

The potential was tested against r²SCAN+rVV10 in a cell of 21 atoms of F3, at rest and with every atom moved at random by about 0.06 Å along each axis, one way and then the opposite way. The part of the forces that changes sign is harmonic, and the part that keeps its sign is anharmonic.

| Part | DFT's rms force (eV/Å) | The potential's over DFT's, by least squares | Rms miss |
| --- | --- | --- | --- |
| Harmonic | 0.9954 | 0.97 | 4% |
| Anharmonic | 0.1227 | 1.02 | 11% |

Scaling each set of constants to match DFT gives a further row. The expansion goes as the cubic constants over the square of the harmonic ones, γ as their plain ratio, B as the harmonic ones, and the entropy as −1.5R times their logarithm.

| Value | Source | Arithmetic | Change |
| --- | --- | --- | --- |
| Volume expansion, first order (10⁻⁶/K) | supercell, mesh and strain | 27.02 − 27.25 | −0.23 |
| Volume expansion, first order (10⁻⁶/K) | the two theories | 32.26 − 27.25 | 5.01 |
| Volume expansion, first order (10⁻⁶/K) | the potential against DFT | 27.25 × (0.97²/1.02 − 1) | −2.11 |
| Volume expansion, quasi-harmonic over volume (10⁻⁶/K) | the two theories | 27.25 − 32.26 | −5.01 |
| Volume expansion, quasi-harmonic over volume (10⁻⁶/K) | the fit's range | 31.24 − 32.26 | −1.02 |
| Volume expansion, quasi-harmonic over volume (10⁻⁶/K) | the potential against DFT | 32.26 × (0.97²/1.02 − 1) | −2.50 |
| Grüneisen parameter, αBV/Cv | supercell, mesh and strain | 1.62 − 1.64 | −0.02 |
| Grüneisen parameter, αBV/Cv | the two theories | 5.01 × 0.0601, which is BV/Cv in 10⁶ K | 0.30 |
| Grüneisen parameter, αBV/Cv | the potential against DFT | 1.64 × (0.97/1.02 − 1) | −0.08 |
| Cp (J/(K mol of atoms)) | supercell, mesh and strain | 20.58 − 20.59 | −0.01 |
| Cp (J/(K mol of atoms)) | the expansion's bar | 2 × 5.44/27.25 × 0.27, which is Cp − Cv | 0.11 |
| Vibrational entropy (J/(K mol of atoms)) | supercell, mesh and strain | 22.11 − 22.08 | 0.03 |
| Vibrational entropy (J/(K mol of atoms)) | the potential against DFT | 1.5R × ln 0.97 | −0.38 |
| Static bulk modulus (GPa) | supercell, mesh and strain | 148.37 − 148.34 | 0.03 |
| Static bulk modulus (GPa) | the potential against DFT | 148.34 × (1/0.97 − 1) | 4.59 |
| Bulk modulus, quasi-harmonic over volume (GPa) | the fit's range | 136.82 − 134.99 | 1.83 |
| Bulk modulus, quasi-harmonic over volume (GPa) | the potential against DFT | 134.99 × (1/0.97 − 1) | 4.17 |

A value's bar is the root of the sum of the squares of its changes, and at least one in the last place that is printed.

## The polymorph's values

| At 300 K | Value | Error bar | The bar covers |
| --- | --- | --- | --- |
| Volume expansion, first order (10⁻⁶/K) | 27.2 | ±5.4 | supercell, mesh and strain; the two theories; the potential against DFT |
| Volume expansion, quasi-harmonic over volume (10⁻⁶/K) | 32.3 | ±5.7 | the two theories; the fit's range; the potential against DFT |
| Grüneisen parameter, αBV/Cv | 1.64 | ±0.31 | supercell, mesh and strain; the two theories; the potential against DFT |
| Cp (J/(K mol of atoms)) | 20.59 | ±0.11 | supercell, mesh and strain; the expansion's bar |
| Vibrational entropy (J/(K mol of atoms)) | 22.08 | ±0.38 | supercell, mesh and strain; the potential against DFT |
| Static bulk modulus (GPa) | 148.3 | ±4.6 | supercell, mesh and strain; the potential against DFT |
| Bulk modulus, quasi-harmonic over volume (GPa) | 135.0 | ±4.6 | the fit's range; the potential against DFT |
| Cp (J/(g K)) | 0.300 | ±0.002 | supercell, mesh and strain; the expansion's bar |
| Debye temperature of the hot limit, from the mean square frequency (K) | 645 | not calculated | nothing |

The linear expansion of F3 at 300 K, to first order and in 10⁻⁶/K, is:

| Run | Along a | Along b | Along c | Least principal value | Middle | Greatest |
| --- | --- | --- | --- | --- | --- | --- |
| Main | 6.6 | 9.5 | 11.3 | 6.4 | 9.5 | 11.3 |
| Repeated with other settings | 6.8 | 9.2 | 11.1 | 6.7 | 9.2 | 11.1 |

No bar covers anharmonicity beyond the quasi-harmonic level or the functional's error. The test against DFT enters only as overall ratios of the forces in a fixed cell, and strains nothing, so the potential's error can be far over these bars, most of all in the bulk modulus. As relaxed in the potential, F3 has only the symmetry P1 within the tolerance used, so tensors' entries that DFT's C2 forbids, and small differences between its equal sites, shouldn't be trusted. This potential isn't exactly invariant under rotation, so that need not be a real distortion. No separate long-range electric term is added to the phonons, so the splitting of longitudinal from transverse optical modes is missing at Γ and rough near it. Values above room temperature assume that the phase survives.


The route over volume fits a parabola to the phonons' free energy and entropy. On the same volumes, other polynomials give:
| T (K) | Fit | Volume expansion (10⁻⁶/K) | Bulk modulus (GPa) |
| --- | --- | --- | --- |
| 900 | Parabola, as above | 50.8 | 107.4 |
| 900 | Cubic | 61.3 | 91.8 |
| 900 | Quartic | 70.1 | 80.5 |
So these quasi-harmonic values hang on the fit's order, which no bar covers. The higher orders also follow the noise more, so they
  don't replace the parabola's.